# Permittivity and Born charges: Sc3Si2As3F32, polymorph S1

The nominal charges in Sc3Si2As3F32 are Sc +3, Si +4, As +5 and F -1.

## The electrons' response

A steady field polarises the electrons while the nuclei stay where they are. Density-functional perturbation theory gives that response, local fields included, here in r²SCAN in our DFT code, starting from a mesh of 3×3×2 k-points. The cell is the one that was relaxed for the vibrations, in r²SCAN+rVV10, and the axes are its Cartesian ones. The gap in this run is 6.29 eV.

It returned the following, as our script lays it out, with the sites numbered from 0 in the order F1, F2, F3, F4, F5, F6, F7, F8, F9, F10, F11, F12, F13, F14, F15, F16, F17, F18, F19, F20, F21, F22, F23, F24, F25, F26, F27, F28, F29, F30, F31, F32, Si1, Si2, Sc1, Sc2, Sc3, As1, As2, As3.

```
  ε∞ (high-frequency dielectric tensor):
        1.999361    -0.010599    -0.000268
       -0.010599     1.994522     0.000921
       -0.000268     0.000921     1.924362
  Born effective charges Z* (e; rows j = field, columns β = displacement):
    site 0:
         -0.572630    -0.088778    -0.000723
         -0.051342    -0.895809    -0.051575
          0.014700     0.020328    -0.668249
    site 1:
         -0.769428     0.162651     0.021940
          0.157529    -0.679253     0.003733
          0.019375    -0.020037    -0.677788
    site 2:
         -0.653295     0.020293    -0.150854
          0.007258    -0.617291     0.022483
         -0.167096     0.049436    -0.763629
    site 3:
         -1.231974     0.172314    -0.274117
          0.231351    -0.677022     0.061534
         -0.229389     0.031469    -0.740959
    site 4:
         -0.945194     0.088669    -0.683225
          0.092702    -0.592789     0.224316
         -0.623508     0.197298    -1.880528
    site 5:
         -0.771101    -0.342634    -0.021213
         -0.378082    -2.479783     0.137210
         -0.004775     0.101267    -0.588781
    site 6:
         -1.042114    -0.650786    -0.049766
         -0.630545    -2.157655    -0.084029
         -0.035985    -0.048217    -0.532928
    site 7:
         -0.640564    -0.089322     0.055011
         -0.104736    -0.975710     0.721456
          0.067380     0.632064    -1.804148
    site 8:
         -1.346186     0.245421    -0.065725
          0.250135    -0.712412    -0.000726
         -0.030319    -0.021845    -0.631092
    site 9:
         -0.616705     0.027207     0.041924
          0.031716    -0.558750    -0.064797
          0.063142    -0.058313    -1.018463
    site 10:
         -1.074238     0.111806     0.276702
          0.128167    -0.716008    -0.099491
          0.237150    -0.088570    -0.597282
    site 11:
         -0.950327    -0.541439     0.042206
         -0.455626    -1.509629     0.031813
          0.021183    -0.006071    -0.449360
    site 12:
         -1.073890     0.520028     0.047111
          0.503515    -1.262051    -0.109214
          0.047682    -0.131244    -0.948256
    site 13:
         -0.795789    -0.132536     0.007851
         -0.159615    -0.676847    -0.016645
         -0.032276    -0.044262    -0.642069
    site 14:
         -0.566802     0.011957     0.040004
          0.016217    -0.807753     0.228751
          0.002166     0.221628    -0.824983
    site 15:
         -0.589546     0.017881     0.046956
         -0.001516    -0.666027    -0.050711
          0.035349    -0.095039    -1.313463
    site 16:
         -0.884698     0.195353     0.005069
          0.180139    -0.661204     0.016819
         -0.010550     0.042762    -0.626181
    site 17:
         -0.638989    -0.042610     0.017023
         -0.030729    -0.797354     0.208572
          0.010621     0.267801    -0.765970
    site 18:
         -0.694737    -0.098750     0.003219
         -0.201184    -1.685764    -0.037419
          0.010559    -0.020009    -0.462943
    site 19:
         -1.140464     0.556785     0.168831
          0.529533    -1.198113    -0.112532
          0.191691    -0.144815    -0.908784
    site 20:
         -2.321109     0.506560    -0.105827
          0.472320    -0.850391     0.080517
         -0.069848     0.060695    -0.649069
    site 21:
         -2.297233    -0.479527     0.134682
         -0.422520    -0.906650    -0.004669
          0.098889     0.005975    -0.553396
    site 22:
         -0.585466    -0.130539    -0.192442
         -0.196992    -1.212527    -0.826997
         -0.243795    -0.754243    -1.623489
    site 23:
         -0.914060     0.110444     0.014120
          0.072845    -0.625519    -0.000016
         -0.057942     0.030385    -0.641687
    site 24:
         -1.067325     0.233672    -0.102016
          0.239255    -0.672415     0.052658
         -0.021882     0.018541    -0.639842
    site 25:
         -0.590755    -0.139614    -0.105061
         -0.113552    -0.795174    -0.185810
         -0.074472    -0.236844    -0.771321
    site 26:
         -0.572633    -0.096326     0.096664
         -0.103335    -0.745786     0.243569
          0.136088     0.305121    -0.888829
    site 27:
         -0.831541    -0.163240    -0.132053
         -0.127583    -0.645834    -0.050684
         -0.132755    -0.048794    -0.686417
    site 28:
         -0.831302     0.047986     0.277624
          0.057008    -0.550695    -0.096847
          0.357572    -0.115234    -0.993434
    site 29:
         -1.176176     0.162161     0.837370
          0.198877    -0.627015    -0.254580
          0.748388    -0.199922    -1.687228
    site 30:
         -0.803468     0.080783    -0.202931
          0.088996    -0.551468     0.027478
         -0.273547     0.044006    -0.893499
    site 31:
         -0.547803    -0.051696     0.024923
         -0.056750    -0.960778     0.093531
          0.021584     0.022648    -0.664263
    site 32:
          2.824831    -0.128148    -0.126625
         -0.062252     2.839792    -0.064616
         -0.002603     0.075128     3.345537
    site 33:
          2.986325    -0.059463     0.052936
         -0.093470     2.704430    -0.133748
          0.068023    -0.253395     3.070790
    site 34:
          4.290827    -0.257985    -0.187779
         -0.268824     3.743062     0.150930
         -0.318078     0.132832     3.010823
    site 35:
          3.633549    -0.117482     0.043145
         -0.165148     4.337677     0.135521
          0.051338     0.254417     2.696429
    site 36:
          4.121140     0.192673     0.092005
          0.230352     4.053690    -0.178513
          0.208779    -0.286385     3.199572
    site 37:
          4.187244     0.091806     0.041784
          0.109091     4.414638     0.041511
          0.060495     0.068757     3.040409
    site 38:
          3.914077    -0.082040    -0.086928
         -0.200636     3.425797     0.002902
         -0.143603     0.023930     4.688082
    site 39:
          3.579549     0.136467     0.098185
          0.227430     3.952392    -0.061684
          0.000268    -0.033251     4.486688
  Z* charge neutrality: 0.03606085 e pre-enforcement
  ε∞ is read to err by 0.005531, Z* by 0.001517 e
```

This build chooses its own k-points for the field. Its relative estimates, times the values, put the error of ε∞ at 0.00553 and that of the charges at 0.00152 e.

The principal values of the electronic permittivity ε∞ are 1.924, 1.986 and 2.008, with a mean of 1.973. Their square roots, 1.387, 1.409 and 1.417, are the refractive indices well below the gap and above the vibrations.

## Born charges

A Born charge Z*(αβ) is the dipole along α that appears for each Å that the atom moves along β, which is also the force along β in a field along α. The charges have to sum to zero over the cell. Our DFT code's raw ones missed that by 0.036 e, which it took off itself. The printed tensors come to the following in e, for one atom of each site:

| Site | Atoms | Mean | Principal values of the symmetric part |
| --- | --- | --- | --- |
| F1 | 1 | -0.712 | -0.91 -0.67 -0.56 |
| F2 | 1 | -0.709 | -0.89 -0.68 -0.56 |
| F3 | 1 | -0.678 | -0.88 -0.61 -0.54 |
| F4 | 1 | -0.883 | -1.40 -0.66 -0.59 |
| F5 | 1 | -1.140 | -2.25 -0.61 -0.56 |
| F6 | 1 | -1.280 | -2.56 -0.71 -0.57 |
| F7 | 1 | -1.244 | -2.45 -0.75 -0.53 |
| F8 | 1 | -1.140 | -2.19 -0.67 -0.56 |
| F9 | 1 | -0.897 | -1.43 -0.65 -0.60 |
| F10 | 1 | -0.731 | -1.03 -0.62 -0.54 |
| F11 | 1 | -0.796 | -1.23 -0.68 -0.48 |
| F12 | 1 | -0.970 | -1.80 -0.66 -0.45 |
| F13 | 1 | -1.095 | -1.71 -0.93 -0.64 |
| F14 | 1 | -0.705 | -0.90 -0.64 -0.57 |
| F15 | 1 | -0.733 | -1.04 -0.61 -0.55 |
| F16 | 1 | -0.856 | -1.32 -0.66 -0.59 |
| F17 | 1 | -0.724 | -0.99 -0.63 -0.55 |
| F18 | 1 | -0.734 | -1.02 -0.64 -0.54 |
| F19 | 1 | -0.948 | -1.71 -0.67 -0.46 |
| F20 | 1 | -1.082 | -1.77 -0.86 -0.62 |
| F21 | 1 | -1.274 | -2.48 -0.72 -0.62 |
| F22 | 1 | -1.252 | -2.44 -0.78 -0.54 |
| F23 | 1 | -1.140 | -2.28 -0.60 -0.54 |
| F24 | 1 | -0.727 | -0.94 -0.64 -0.60 |
| F25 | 1 | -0.793 | -1.19 -0.63 -0.56 |
| F26 | 1 | -0.719 | -1.05 -0.58 -0.53 |
| F27 | 1 | -0.736 | -1.14 -0.54 -0.52 |
| F28 | 1 | -0.721 | -0.98 -0.62 -0.56 |
| F29 | 1 | -0.792 | -1.26 -0.59 -0.52 |
| F30 | 1 | -1.163 | -2.31 -0.60 -0.57 |
| F31 | 1 | -0.749 | -1.10 -0.63 -0.52 |
| F32 | 1 | -0.724 | -0.98 -0.65 -0.54 |
| Si1 | 1 | 3.003 | 2.73 2.92 3.35 |
| Si2 | 1 | 2.921 | 2.62 2.96 3.19 |
| Sc1 | 1 | 3.682 | 2.95 3.64 4.45 |
| Sc2 | 1 | 3.556 | 2.67 3.61 4.38 |
| Sc3 | 1 | 3.791 | 3.10 3.97 4.30 |
| As1 | 1 | 3.881 | 3.04 4.15 4.46 |
| As2 | 1 | 4.009 | 3.39 3.93 4.71 |
| As3 | 1 | 4.006 | 3.50 4.03 4.49 |

The mean Born charges are -0.90 on F (nominally -1), +2.96 on Si (nominally +4), +3.68 on Sc (nominally +3) and +3.97 on As (nominally +5). A Born charge differs from the ion's own charge because electrons shift along the bonds as their lengths change. The nominal charges are only those assumed for the formula, and needn't be the ions' own.

## The lattice's part

In a slow field the ions move too, along the modes that were calculated for the vibrations at Γ. A mode with the mass-weighted eigenvector e has the dipole p(α) = Σ Z*(αβ) e(β)/√m, summed over the atoms, and adds 4π(e²/4πε₀) p(α) p(β)/(V ω²) to the permittivity, where e²/4πε₀ = 14.400 eV Å.

For the mode that adds most, at 343 cm⁻¹ (A), |p|² is 0.46587 e²/amu, ω² is 0.43235 eV/Å²/amu and V is 563.84 Å³. So it adds 4π × 14.400 × 0.46587/(563.84 × 0.43235) = 0.346 to the trace, or 0.115 to the mean. All the real modes that carry a dipole follow.

| cm⁻¹ | Symmetry | Dipole p (e/√amu) | Δε xx | yy | zz | yz | xz | xy | Mean |
| --- | --- | --- | --- | --- | --- | --- | --- | --- | --- |
| 31.4 | A | 0.0022 -0.0146 -0.0073 | 0.000 | 0.019 | 0.005 | 0.009 | -0.001 | -0.003 | 0.008 |
| 37.2 | A | -0.0153 0.0202 -0.0200 | 0.015 | 0.026 | 0.025 | -0.025 | 0.019 | -0.019 | 0.022 |
| 42.0 | A | -0.0113 -0.0346 -0.0398 | 0.006 | 0.059 | 0.078 | 0.068 | 0.022 | 0.019 | 0.048 |
| 44.5 | A | 0.0131 0.0065 -0.0009 | 0.008 | 0.002 | 0.000 | 0.000 | -0.001 | 0.004 | 0.003 |
| 50.2 | A | -0.0053 -0.0322 -0.0237 | 0.001 | 0.036 | 0.019 | 0.026 | 0.004 | 0.006 | 0.019 |
| 53.4 | A | 0.0126 -0.0260 0.0095 | 0.005 | 0.021 | 0.003 | -0.008 | 0.004 | -0.010 | 0.009 |
| 57.8 | A | 0.0103 0.0148 -0.0127 | 0.003 | 0.006 | 0.004 | -0.005 | -0.003 | 0.004 | 0.004 |
| 59.8 | A | -0.0269 -0.0195 0.0161 | 0.018 | 0.009 | 0.006 | -0.008 | -0.011 | 0.013 | 0.011 |
| 62.1 | A | -0.0056 0.0291 -0.0085 | 0.001 | 0.019 | 0.002 | -0.006 | 0.001 | -0.004 | 0.007 |
| 62.4 | A | -0.0358 -0.0485 -0.0286 | 0.029 | 0.053 | 0.018 | 0.031 | 0.023 | 0.039 | 0.033 |
| 66.8 | A | -0.0365 0.0621 0.0051 | 0.026 | 0.075 | 0.001 | 0.006 | -0.004 | -0.044 | 0.034 |
| 71.0 | A | 0.0249 0.0190 -0.0067 | 0.011 | 0.006 | 0.001 | -0.002 | -0.003 | 0.008 | 0.006 |
| 77.8 | A | 0.0080 0.0026 -0.0138 | 0.001 | 0.000 | 0.003 | -0.001 | -0.002 | 0.000 | 0.001 |
| 78.9 | A | -0.0972 -0.1053 -0.0011 | 0.132 | 0.155 | 0.000 | 0.002 | 0.002 | 0.143 | 0.096 |
| 83.1 | A | 0.0244 -0.0083 -0.0050 | 0.008 | 0.001 | 0.000 | 0.001 | -0.002 | -0.003 | 0.003 |
| 88.1 | A | 0.0211 -0.0038 0.0319 | 0.005 | 0.000 | 0.011 | -0.001 | 0.008 | -0.001 | 0.006 |
| 89.3 | A | -0.0245 -0.0311 0.0026 | 0.007 | 0.011 | 0.000 | -0.001 | -0.001 | 0.008 | 0.006 |
| 95.4 | A | 0.0490 0.0515 -0.0178 | 0.023 | 0.025 | 0.003 | -0.009 | -0.008 | 0.024 | 0.017 |
| 97.9 | A | -0.1191 -0.1054 -0.0254 | 0.129 | 0.101 | 0.006 | 0.024 | 0.028 | 0.114 | 0.079 |
| 100.0 | A | 0.0205 0.0537 -0.0215 | 0.004 | 0.025 | 0.004 | -0.010 | -0.004 | 0.010 | 0.011 |
| 105.1 | A | -0.0717 -0.0740 0.0007 | 0.041 | 0.043 | 0.000 | 0.000 | 0.000 | 0.042 | 0.028 |
| 106.5 | A | -0.0035 0.0210 -0.0618 | 0.000 | 0.003 | 0.029 | -0.010 | 0.002 | -0.001 | 0.011 |
| 113.4 | A | 0.0579 -0.0455 -0.0459 | 0.023 | 0.014 | 0.014 | 0.014 | -0.018 | -0.018 | 0.017 |
| 114.1 | A | -0.0381 -0.0549 0.0236 | 0.010 | 0.020 | 0.004 | -0.009 | -0.006 | 0.014 | 0.011 |
| 120.0 | A | 0.0479 -0.0365 -0.0199 | 0.014 | 0.008 | 0.002 | 0.004 | -0.006 | -0.011 | 0.008 |
| 123.2 | A | -0.2028 -0.0677 0.0181 | 0.237 | 0.026 | 0.002 | -0.007 | -0.021 | 0.079 | 0.088 |
| 131.0 | A | -0.1092 0.2200 -0.0108 | 0.061 | 0.246 | 0.001 | -0.012 | 0.006 | -0.122 | 0.102 |
| 137.4 | A | -0.0091 -0.0184 0.0387 | 0.000 | 0.002 | 0.007 | -0.003 | -0.002 | 0.001 | 0.003 |
| 148.1 | A | -0.0051 0.2040 -0.0868 | 0.000 | 0.166 | 0.030 | -0.070 | 0.002 | -0.004 | 0.065 |
| 152.9 | A | 0.1579 -0.2481 -0.0140 | 0.093 | 0.230 | 0.001 | 0.013 | -0.008 | -0.146 | 0.108 |
| 153.8 | A | -0.1695 0.0793 -0.0484 | 0.106 | 0.023 | 0.009 | -0.014 | 0.030 | -0.050 | 0.046 |
| 158.9 | A | 0.1193 0.0469 -0.0081 | 0.049 | 0.008 | 0.000 | -0.001 | -0.003 | 0.019 | 0.019 |
| 165.7 | A | 0.0177 -0.0415 -0.0306 | 0.001 | 0.005 | 0.003 | 0.004 | -0.002 | -0.002 | 0.003 |
| 187.3 | A | -0.1831 0.0946 0.0233 | 0.083 | 0.022 | 0.001 | 0.005 | -0.011 | -0.043 | 0.036 |
| 190.4 | A | 0.2245 0.0664 -0.0213 | 0.121 | 0.011 | 0.001 | -0.003 | -0.012 | 0.036 | 0.044 |
| 195.9 | A | 0.1674 -0.3263 -0.0772 | 0.064 | 0.242 | 0.014 | 0.057 | -0.029 | -0.124 | 0.107 |
| 202.8 | A | 0.0645 0.0946 -0.0384 | 0.009 | 0.019 | 0.003 | -0.008 | -0.005 | 0.013 | 0.010 |
| 211.3 | A | 0.0100 0.0589 -0.1005 | 0.000 | 0.007 | 0.020 | -0.012 | -0.002 | 0.001 | 0.009 |
| 223.2 | A | 0.3007 -0.0455 -0.0487 | 0.158 | 0.004 | 0.004 | 0.004 | -0.026 | -0.024 | 0.055 |
| 232.0 | A | 0.1676 0.1221 0.0623 | 0.046 | 0.024 | 0.006 | 0.012 | 0.017 | 0.033 | 0.025 |
| 238.5 | A | 0.0477 -0.0985 0.1282 | 0.003 | 0.015 | 0.025 | -0.019 | 0.009 | -0.007 | 0.015 |
| 238.9 | A | -0.0485 -0.0602 -0.1494 | 0.004 | 0.006 | 0.034 | 0.014 | 0.011 | 0.004 | 0.014 |
| 242.7 | A | -0.1038 -0.0155 0.1231 | 0.016 | 0.000 | 0.022 | -0.003 | -0.019 | 0.002 | 0.013 |
| 246.1 | A | 0.0246 -0.0229 0.1457 | 0.001 | 0.001 | 0.031 | -0.005 | 0.005 | -0.001 | 0.011 |
| 247.0 | A | 0.1509 0.0173 0.1333 | 0.033 | 0.000 | 0.025 | 0.003 | 0.029 | 0.004 | 0.019 |
| 248.1 | A | 0.1923 -0.1276 0.0282 | 0.052 | 0.023 | 0.001 | -0.005 | 0.008 | -0.035 | 0.026 |
| 253.0 | A | 0.1232 0.0326 0.0218 | 0.021 | 0.001 | 0.001 | 0.001 | 0.004 | 0.005 | 0.008 |
| 254.1 | A | 0.1930 0.1362 -0.0538 | 0.050 | 0.025 | 0.004 | -0.010 | -0.014 | 0.036 | 0.026 |
| 260.9 | A | -0.0054 0.2113 -0.1782 | 0.000 | 0.057 | 0.041 | -0.048 | 0.001 | -0.001 | 0.033 |
| 266.3 | A | -0.0452 -0.0400 -0.0104 | 0.003 | 0.002 | 0.000 | 0.001 | 0.001 | 0.002 | 0.002 |
| 272.2 | A | 0.0330 -0.0657 -0.0107 | 0.001 | 0.005 | 0.000 | 0.001 | 0.000 | -0.003 | 0.002 |
| 273.7 | A | 0.0428 -0.1453 0.1569 | 0.002 | 0.025 | 0.029 | -0.027 | 0.008 | -0.007 | 0.018 |
| 274.8 | A | 0.0866 -0.2662 0.3701 | 0.009 | 0.082 | 0.158 | -0.114 | 0.037 | -0.027 | 0.083 |
| 282.9 | A | -0.2152 -0.2353 0.1546 | 0.050 | 0.060 | 0.026 | -0.040 | -0.036 | 0.055 | 0.046 |
| 285.7 | A | -0.0228 -0.2681 -0.0056 | 0.001 | 0.077 | 0.000 | 0.002 | 0.000 | 0.007 | 0.026 |
| 286.6 | A | 0.1494 -0.0282 0.3634 | 0.024 | 0.001 | 0.140 | -0.011 | 0.058 | -0.004 | 0.055 |
| 319.6 | A | -0.0217 -0.3814 0.1305 | 0.000 | 0.124 | 0.015 | -0.043 | -0.002 | 0.007 | 0.046 |
| 329.9 | A | -0.3857 0.1701 -0.2716 | 0.119 | 0.023 | 0.059 | -0.037 | 0.084 | -0.053 | 0.067 |
| 334.8 | A | 0.2482 -0.4895 0.0918 | 0.048 | 0.186 | 0.007 | -0.035 | 0.018 | -0.095 | 0.080 |
| 336.5 | A | -0.1557 -0.1046 0.0904 | 0.019 | 0.008 | 0.006 | -0.007 | -0.011 | 0.013 | 0.011 |
| 339.1 | A | 0.2546 0.1373 0.3633 | 0.049 | 0.014 | 0.100 | 0.038 | 0.070 | 0.027 | 0.055 |
| 342.9 | A | -0.3179 0.4435 0.4101 | 0.075 | 0.146 | 0.125 | 0.135 | -0.097 | -0.105 | 0.115 |
| 347.1 | A | 0.2273 0.1650 0.2657 | 0.037 | 0.020 | 0.051 | 0.032 | 0.044 | 0.027 | 0.036 |
| 349.3 | A | 0.5273 0.1117 -0.2740 | 0.199 | 0.009 | 0.054 | -0.022 | -0.103 | 0.042 | 0.087 |
| 350.6 | A | -0.2567 0.2487 0.1592 | 0.047 | 0.044 | 0.018 | 0.028 | -0.029 | -0.045 | 0.036 |
| 353.9 | A | -0.0947 0.1126 -0.2995 | 0.006 | 0.009 | 0.063 | -0.023 | 0.020 | -0.007 | 0.026 |
| 357.8 | A | 0.0477 0.0350 -0.1430 | 0.002 | 0.001 | 0.014 | -0.003 | -0.005 | 0.001 | 0.005 |
| 359.9 | A | 0.0359 -0.1359 0.1941 | 0.001 | 0.012 | 0.025 | -0.018 | 0.005 | -0.003 | 0.013 |
| 361.7 | A | 0.0017 0.3024 0.0991 | 0.000 | 0.061 | 0.007 | 0.020 | 0.000 | 0.000 | 0.023 |
| 364.7 | A | 0.2227 0.0618 0.0966 | 0.033 | 0.003 | 0.006 | 0.004 | 0.014 | 0.009 | 0.014 |
| 366.9 | A | 0.0643 0.1127 0.0435 | 0.003 | 0.008 | 0.001 | 0.003 | 0.002 | 0.005 | 0.004 |
| 369.6 | A | 0.2291 0.0352 0.0946 | 0.034 | 0.001 | 0.006 | 0.002 | 0.014 | 0.005 | 0.013 |
| 374.1 | A | 0.0221 -0.0234 0.0734 | 0.000 | 0.000 | 0.003 | -0.001 | 0.001 | 0.000 | 0.001 |
| 374.9 | A | -0.0526 0.1688 0.1121 | 0.002 | 0.018 | 0.008 | 0.012 | -0.004 | -0.006 | 0.009 |
| 377.5 | A | -0.3112 -0.1425 0.0880 | 0.059 | 0.012 | 0.005 | -0.008 | -0.017 | 0.027 | 0.025 |
| 378.3 | A | -0.0039 -0.0155 0.0015 | 0.000 | 0.000 | 0.000 | 0.000 | 0.000 | 0.000 | 0.000 |
| 381.8 | A | 0.0007 -0.0731 -0.0580 | 0.000 | 0.003 | 0.002 | 0.003 | 0.000 | 0.000 | 0.002 |
| 383.9 | A | -0.0533 -0.0879 0.0968 | 0.002 | 0.005 | 0.006 | -0.005 | -0.003 | 0.003 | 0.004 |
| 388.4 | A | -0.1713 0.1280 0.0538 | 0.017 | 0.009 | 0.002 | 0.004 | -0.005 | -0.013 | 0.009 |
| 393.4 | A | 0.0336 0.0108 0.1445 | 0.001 | 0.000 | 0.012 | 0.001 | 0.003 | 0.000 | 0.004 |
| 396.0 | A | 0.0094 0.1964 0.1465 | 0.000 | 0.021 | 0.012 | 0.016 | 0.001 | 0.001 | 0.011 |
| 406.1 | A | 0.2644 -0.0175 -0.0530 | 0.037 | 0.000 | 0.001 | 0.000 | -0.007 | -0.002 | 0.013 |
| 413.5 | A | -0.0939 0.0273 0.0580 | 0.005 | 0.000 | 0.002 | 0.001 | -0.003 | -0.001 | 0.002 |
| 432.0 | A | -0.3740 0.0285 -0.0431 | 0.065 | 0.000 | 0.001 | -0.001 | 0.008 | -0.005 | 0.022 |
| 441.9 | A | 0.3291 0.1140 -0.0541 | 0.048 | 0.006 | 0.001 | -0.003 | -0.008 | 0.017 | 0.019 |
| 454.8 | A | -0.0536 0.8716 -0.0326 | 0.001 | 0.321 | 0.000 | -0.012 | 0.001 | -0.020 | 0.107 |
| 462.1 | A | 0.7806 -0.0067 -0.0540 | 0.249 | 0.000 | 0.001 | 0.000 | -0.017 | -0.002 | 0.083 |
| 468.4 | A | 0.2885 0.2911 0.2195 | 0.033 | 0.034 | 0.019 | 0.025 | 0.025 | 0.033 | 0.029 |
| 480.6 | A | -0.3389 0.0328 0.0081 | 0.043 | 0.000 | 0.000 | 0.000 | -0.001 | -0.004 | 0.015 |
| 481.3 | A | -0.2840 -0.5270 0.0709 | 0.030 | 0.105 | 0.002 | -0.014 | -0.008 | 0.056 | 0.046 |
| 510.1 | A | 0.0772 0.0167 -0.3856 | 0.002 | 0.000 | 0.050 | -0.002 | -0.010 | 0.000 | 0.017 |
| 518.5 | A | -0.0747 0.0253 0.4717 | 0.002 | 0.000 | 0.072 | 0.004 | -0.011 | -0.001 | 0.025 |
| 533.9 | A | -0.0591 -0.0549 -0.3962 | 0.001 | 0.001 | 0.048 | 0.007 | 0.007 | 0.001 | 0.017 |
| 544.2 | A | 0.0335 -0.1003 -0.6320 | 0.000 | 0.003 | 0.118 | 0.019 | -0.006 | -0.001 | 0.040 |
| 556.2 | A | 0.1336 0.0392 0.0399 | 0.005 | 0.000 | 0.000 | 0.000 | 0.002 | 0.001 | 0.002 |
| 597.1 | A | -0.0141 -0.0850 0.0467 | 0.000 | 0.002 | 0.001 | -0.001 | 0.000 | 0.000 | 0.001 |
| 600.0 | A | -0.0833 0.1849 0.0119 | 0.002 | 0.008 | 0.000 | 0.001 | 0.000 | -0.004 | 0.003 |
| 648.7 | A | -0.1086 0.3360 -0.0526 | 0.002 | 0.023 | 0.001 | -0.004 | 0.001 | -0.008 | 0.009 |
| 663.4 | A | 0.2949 0.5050 0.0495 | 0.017 | 0.051 | 0.000 | 0.005 | 0.003 | 0.030 | 0.023 |
| 677.1 | A | -0.0728 0.0162 -0.4314 | 0.001 | 0.000 | 0.035 | -0.001 | 0.006 | 0.000 | 0.012 |
| 685.9 | A | -0.1135 0.0005 0.2815 | 0.002 | 0.000 | 0.015 | 0.000 | -0.006 | 0.000 | 0.006 |
| 714.7 | A | -0.4296 0.1440 0.3452 | 0.032 | 0.004 | 0.020 | 0.008 | -0.025 | -0.011 | 0.018 |
| 721.5 | A | -0.2416 0.0528 0.1082 | 0.010 | 0.000 | 0.002 | 0.001 | -0.004 | -0.002 | 0.004 |
| 743.9 | A | -0.3084 -0.0554 -0.3110 | 0.015 | 0.000 | 0.015 | 0.003 | 0.015 | 0.003 | 0.010 |
| 748.0 | A | 0.0596 0.2804 0.0613 | 0.001 | 0.012 | 0.001 | 0.003 | 0.001 | 0.003 | 0.004 |
| 759.4 | A | -0.1349 -0.3877 0.1699 | 0.003 | 0.023 | 0.004 | -0.010 | -0.003 | 0.008 | 0.010 |
| 762.3 | A | 0.4483 -0.1913 0.0565 | 0.030 | 0.005 | 0.000 | -0.002 | 0.004 | -0.013 | 0.012 |
| 767.1 | A | -0.0012 -0.0544 -0.2414 | 0.000 | 0.000 | 0.009 | 0.002 | 0.000 | 0.000 | 0.003 |
| 771.6 | A | -0.1964 0.0163 -0.2299 | 0.006 | 0.000 | 0.008 | -0.001 | 0.007 | 0.000 | 0.004 |
| 784.1 | A | 0.0347 0.3293 -0.0017 | 0.000 | 0.015 | 0.000 | 0.000 | 0.000 | 0.002 | 0.005 |
| 785.4 | A | 0.0005 -0.0803 0.0038 | 0.000 | 0.001 | 0.000 | 0.000 | 0.000 | 0.000 | 0.000 |
| 924.3 | A | 0.0136 -0.2146 -0.5368 | 0.000 | 0.005 | 0.029 | 0.012 | -0.001 | 0.000 | 0.011 |
| 997.0 | A | 0.1083 -0.5911 0.2849 | 0.001 | 0.031 | 0.007 | -0.015 | 0.003 | -0.006 | 0.013 |
| 1012.1 | A | -0.5443 -0.1125 -0.0216 | 0.025 | 0.001 | 0.000 | 0.000 | 0.001 | 0.005 | 0.009 |
| 1021.8 | A | -0.0580 -0.1917 -0.4830 | 0.000 | 0.003 | 0.020 | 0.008 | 0.002 | 0.001 | 0.008 |
| 1032.6 | A | 0.4270 -0.2558 0.0750 | 0.015 | 0.005 | 0.000 | -0.002 | 0.003 | -0.009 | 0.007 |
| 1043.3 | A | 0.3256 0.2731 -0.2656 | 0.009 | 0.006 | 0.006 | -0.006 | -0.007 | 0.007 | 0.007 |

With ε∞, the static permittivity is:

```
 5.259  -0.058   0.045
-0.058   5.555  -0.081
 0.045  -0.081   3.898
```

Its principal values are 3.89, 5.25 and 5.57, with a mean of 4.90, of which the lattice gives 60%. It is the value at fixed cell shape, harmonic and at 0 K.

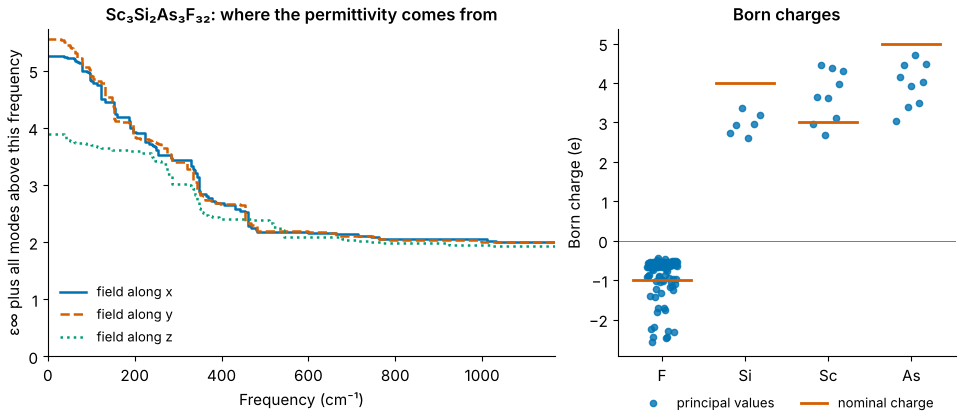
Left: the diagonal entries of the permittivity of polymorph S1 of Sc3Si2As3F32, as ε∞ plus what each real polar mode adds, summed from the highest mode down, so that they reach the static values at zero frequency. Right: the three principal values of the Born charge of each site, by element.

## Longitudinal modes

A long longitudinal wave of polarisation carries its own field, which stiffens it. For a wave along the unit vector q, the dynamical matrix gains 4π(e²/4πε₀) (q·p)(q·p)′/(V q·ε∞·q) between any two polar modes. The table has the polar modes' frequencies in cm⁻¹, in order, without that field and for waves along each axis. A row needn't be one mode throughout, since the field mixes them.

| No field | q along x | q along y | q along z |
| --- | --- | --- | --- |
| 31.4 | 31.4 | 31.5 | 31.5 |
| 37.2 | 37.3 | 37.3 | 37.3 |
| 42.0 | 42.0 | 42.2 | 42.4 |
| 44.5 | 44.5 | 44.5 | 44.5 |
| 50.2 | 50.2 | 50.3 | 50.3 |
| 53.4 | 53.4 | 53.5 | 53.4 |
| 57.8 | 57.8 | 57.9 | 57.9 |
| 59.8 | 59.9 | 59.8 | 59.8 |
| 62.1 | 62.1 | 62.1 | 62.1 |
| 62.4 | 62.5 | 62.7 | 62.5 |
| 66.8 | 67.0 | 67.3 | 66.8 |
| 71.0 | 71.0 | 71.0 | 71.0 |
| 77.8 | 77.8 | 77.8 | 77.8 |
| 78.9 | 79.8 | 80.0 | 78.9 |
| 83.1 | 83.2 | 83.2 | 83.2 |
| 88.1 | 88.2 | 88.1 | 88.3 |
| 89.3 | 89.4 | 89.4 | 89.3 |
| 95.4 | 95.5 | 95.6 | 95.4 |
| 97.9 | 99.0 | 98.7 | 98.0 |
| 100.0 | 100.1 | 100.3 | 100.1 |
| 105.1 | 105.5 | 105.5 | 105.1 |
| 106.5 | 106.5 | 106.5 | 106.8 |
| 113.4 | 113.6 | 113.5 | 113.6 |
| 114.1 | 114.3 | 114.4 | 114.2 |
| 120.0 | 120.1 | 120.0 | 120.0 |
| 123.2 | 125.8 | 123.4 | 123.2 |
| 131.0 | 132.1 | 133.6 | 131.0 |
| 137.4 | 137.4 | 137.4 | 137.5 |
| 148.1 | 148.1 | 149.4 | 148.6 |
| 152.9 | 153.3 | 153.7 | 152.9 |
| 153.8 | 156.0 | 158.0 | 154.0 |
| 158.9 | 160.4 | 159.8 | 158.9 |
| 165.7 | 165.8 | 165.9 | 165.8 |
| 187.3 | 188.1 | 187.6 | 187.3 |
| 190.4 | 192.6 | 190.5 | 190.4 |
| 195.9 | 198.1 | 200.8 | 196.1 |
| 202.8 | 203.1 | 204.3 | 202.8 |
| 211.3 | 211.3 | 211.5 | 211.7 |
| 223.2 | 226.5 | 223.3 | 223.3 |
| 232.0 | 233.5 | 232.6 | 232.1 |
| 238.5 | 238.6 | 238.7 | 238.6 |
| 238.9 | 239.0 | 239.2 | 239.8 |
| 242.7 | 243.0 | 242.7 | 243.1 |
| 246.1 | 246.1 | 246.1 | 246.5 |
| 247.0 | 247.3 | 247.0 | 247.9 |
| 248.1 | 249.8 | 248.6 | 248.3 |
| 253.0 | 253.3 | 253.0 | 253.0 |
| 254.1 | 257.3 | 254.7 | 254.2 |
| 260.9 | 260.9 | 262.3 | 261.8 |
| 266.3 | 266.4 | 266.3 | 266.3 |
| 272.2 | 272.3 | 272.3 | 272.2 |
| 273.7 | 273.8 | 273.9 | 273.9 |
| 274.8 | 275.1 | 276.9 | 278.4 |
| 282.9 | 284.2 | 283.9 | 283.4 |
| 285.7 | 285.7 | 286.6 | 285.7 |
| 286.6 | 287.9 | 290.0 | 294.0 |
| 319.6 | 319.6 | 322.3 | 320.0 |
| 329.9 | 331.6 | 330.2 | 331.1 |
| 334.8 | 335.6 | 336.4 | 334.9 |
| 336.5 | 337.0 | 338.1 | 336.6 |
| 339.1 | 340.0 | 339.7 | 340.4 |
| 342.9 | 344.2 | 346.4 | 345.4 |
| 347.1 | 347.4 | 348.6 | 348.2 |
| 349.3 | 350.4 | 349.7 | 350.3 |
| 350.6 | 353.8 | 353.5 | 352.4 |
| 353.9 | 357.7 | 356.7 | 357.2 |
| 357.8 | 359.8 | 357.8 | 359.1 |
| 359.9 | 361.3 | 360.2 | 361.5 |
| 361.7 | 361.7 | 364.6 | 364.4 |
| 364.7 | 366.5 | 366.3 | 366.8 |
| 366.9 | 367.5 | 369.5 | 369.0 |
| 369.6 | 372.8 | 371.4 | 372.9 |
| 374.1 | 374.2 | 374.1 | 374.4 |
| 374.9 | 375.0 | 376.4 | 376.9 |
| 377.5 | 378.3 | 378.3 | 378.3 |
| 378.3 | 381.8 | 380.6 | 380.8 |
| 381.8 | 383.5 | 382.6 | 382.6 |
| 383.9 | 385.1 | 385.1 | 386.5 |
| 388.4 | 391.9 | 390.0 | 388.9 |
| 393.4 | 393.6 | 393.4 | 394.6 |
| 396.0 | 396.0 | 399.3 | 401.4 |
| 406.1 | 409.3 | 406.1 | 406.6 |
| 413.5 | 414.0 | 413.5 | 413.8 |
| 432.0 | 435.0 | 432.0 | 432.1 |
| 441.9 | 444.8 | 442.1 | 442.0 |
| 454.8 | 454.8 | 462.1 | 454.8 |
| 462.1 | 467.6 | 466.2 | 462.2 |
| 468.4 | 476.8 | 474.5 | 470.2 |
| 480.6 | 481.0 | 480.6 | 480.6 |
| 481.3 | 509.5 | 510.1 | 481.5 |
| 510.1 | 517.6 | 518.4 | 512.3 |
| 518.5 | 529.2 | 525.1 | 523.9 |
| 533.9 | 535.6 | 534.6 | 536.8 |
| 544.2 | 544.4 | 545.7 | 556.1 |
| 556.2 | 558.5 | 556.3 | 575.5 |
| 597.1 | 597.1 | 597.3 | 597.3 |
| 600.0 | 600.5 | 601.9 | 600.1 |
| 648.7 | 649.1 | 651.4 | 648.8 |
| 663.4 | 666.7 | 676.3 | 663.5 |
| 677.1 | 677.3 | 677.3 | 681.4 |
| 685.9 | 686.4 | 685.9 | 691.0 |
| 714.7 | 718.4 | 715.5 | 719.0 |
| 721.5 | 725.2 | 721.6 | 722.7 |
| 743.9 | 746.7 | 743.9 | 747.2 |
| 748.0 | 748.3 | 749.9 | 748.7 |
| 759.4 | 759.6 | 761.5 | 760.4 |
| 762.3 | 767.1 | 766.5 | 762.4 |
| 767.1 | 769.0 | 768.2 | 768.9 |
| 771.6 | 778.1 | 771.6 | 776.2 |
| 784.1 | 784.2 | 785.3 | 784.1 |
| 785.4 | 785.4 | 790.8 | 785.4 |
| 924.3 | 924.3 | 925.5 | 932.4 |
| 997.0 | 997.2 | 1005.0 | 998.8 |
| 1012.1 | 1017.7 | 1012.6 | 1012.1 |
| 1021.8 | 1021.9 | 1022.9 | 1028.0 |
| 1032.6 | 1037.0 | 1034.6 | 1032.9 |
| 1043.3 | 1048.9 | 1046.4 | 1046.3 |

The Lyddane–Sachs–Teller relation checks the bookkeeping: the product of the squared frequencies with the field, over that without it, has to equal ε(0)/ε∞ along q. Along x the product is 2.630, and 5.259/1.999 = 2.630. Along y the product is 2.785, and 5.555/1.995 = 2.785. Along z the product is 2.026, and 3.898/1.924 = 2.026.

Over all directions the highest polar vibration reaches 1052 cm⁻¹, against 1043 without the field.

## Error bars

The response was calculated again on the same structure in HSE06, from a mesh of 2×2×2, to see how much rests on the functional. That run printed:

```
  ε∞ (high-frequency dielectric tensor):
        1.936832    -0.009059     0.000221
       -0.009059     1.932758     0.000248
        0.000221     0.000248     1.876927
  Born effective charges Z* (e; rows j = field, columns β = displacement):
    site 0:
        -0.57547   -0.08678    0.00002
        -0.05368   -0.90052   -0.05149
         0.01333    0.01414   -0.66639
    site 1:
        -0.77610    0.16295    0.02148
         0.15852   -0.68689    0.00322
         0.02070   -0.02091   -0.67491
    site 2:
        -0.65672    0.01969   -0.15041
         0.00658   -0.61953    0.02010
        -0.16447    0.04820   -0.77392
    site 3:
        -1.22402    0.16988   -0.26872
         0.21899   -0.67491    0.05550
        -0.23774    0.03302   -0.76604
    site 4:
        -0.94816    0.08557   -0.67229
         0.08712   -0.60183    0.21635
        -0.61728    0.19419   -1.86461
    site 5:
        -0.78170   -0.32386   -0.02289
        -0.35387   -2.36817    0.12966
        -0.00491    0.09896   -0.61060
    site 6:
        -1.03188   -0.60695   -0.04835
        -0.59019   -2.08737   -0.07696
        -0.03650   -0.04505   -0.55479
    site 7:
        -0.65131   -0.09362    0.06307
        -0.10479   -0.97255    0.70534
         0.06960    0.62364   -1.79043
    site 8:
        -1.33680    0.24239   -0.06175
         0.24559   -0.71116   -0.00493
        -0.02129   -0.02639   -0.64921
    site 9:
        -0.62268    0.02675    0.04245
         0.03065   -0.56690   -0.06607
         0.06349   -0.05938   -1.01678
    site 10:
        -1.06858    0.11125    0.27343
         0.12683   -0.71566   -0.10069
         0.23769   -0.08899   -0.61077
    site 11:
        -0.94329   -0.52319    0.04180
        -0.45468   -1.51185    0.03199
         0.02174   -0.00531   -0.46396
    site 12:
        -1.06768    0.49443    0.04079
         0.48091   -1.25209   -0.10159
         0.04139   -0.12303   -0.96846
    site 13:
        -0.80315   -0.13401    0.00778
        -0.16095   -0.68380   -0.01772
        -0.03191   -0.04339   -0.64268
    site 14:
        -0.57143    0.01149    0.03940
         0.01548   -0.81219    0.22748
         0.00174    0.22221   -0.82387
    site 15:
        -0.59207    0.01608    0.04547
        -0.00215   -0.67182   -0.05684
         0.03606   -0.09312   -1.30872
    site 16:
        -0.88908    0.19450    0.00583
         0.18025   -0.66897    0.01601
        -0.01036    0.04136   -0.62786
    site 17:
        -0.64437   -0.04136    0.01566
        -0.03091   -0.80520    0.20888
         0.01132    0.26276   -0.76434
    site 18:
        -0.69848   -0.11343    0.00321
        -0.19697   -1.67399   -0.03822
         0.01162   -0.01757   -0.47773
    site 19:
        -1.13616    0.53032    0.15939
         0.50275   -1.18531   -0.10615
         0.18268   -0.13737   -0.93268
    site 20:
        -2.22451    0.47033   -0.09810
         0.44592   -0.85552    0.07827
        -0.06611    0.06070   -0.67209
    site 21:
        -2.21399   -0.44589    0.12717
        -0.39664   -0.91007   -0.00455
         0.09408    0.00519   -0.57620
    site 22:
        -0.59801   -0.13384   -0.19741
        -0.19085   -1.20233   -0.80812
        -0.24188   -0.74155   -1.61404
    site 23:
        -0.91751    0.10896    0.01358
         0.07553   -0.62730   -0.00047
        -0.05546    0.02829   -0.64065
    site 24:
        -1.07165    0.23254   -0.09998
         0.23842   -0.67314    0.05160
        -0.02544    0.01964   -0.64024
    site 25:
        -0.59888   -0.13740   -0.10328
        -0.11124   -0.79901   -0.18703
        -0.07418   -0.23458   -0.76973
    site 26:
        -0.58034   -0.09476    0.09641
        -0.10097   -0.74878    0.24515
         0.13356    0.30127   -0.88492
    site 27:
        -0.83718   -0.16306   -0.13221
        -0.12750   -0.65324   -0.05046
        -0.13223   -0.05081   -0.68809
    site 28:
        -0.83377    0.04714    0.27651
         0.05452   -0.55981   -0.09691
         0.34727   -0.11233   -0.98363
    site 29:
        -1.16866    0.15740    0.81672
         0.19012   -0.63535   -0.24270
         0.73557   -0.19508   -1.67309
    site 30:
        -0.80539    0.07897   -0.20293
         0.08710   -0.56046    0.02762
        -0.26850    0.04297   -0.88694
    site 31:
        -0.55035   -0.05384    0.02539
        -0.05852   -0.96321    0.09166
         0.02172    0.02822   -0.66416
    site 32:
         2.84552   -0.12348   -0.12393
        -0.05974    2.86657   -0.06006
        -0.00389    0.06796    3.33706
    site 33:
         3.00709   -0.05917    0.05332
        -0.09127    2.73353   -0.13022
         0.06650   -0.24099    3.07140
    site 34:
         4.19025   -0.23287   -0.19160
        -0.24232    3.72530    0.14075
        -0.30219    0.11975    3.05258
    site 35:
         3.61767   -0.12319    0.06090
        -0.16657    4.23125    0.14020
         0.06333    0.24094    2.74780
    site 36:
         4.02659    0.17486    0.09875
         0.20725    3.96497   -0.18315
         0.19955   -0.27582    3.22235
    site 37:
         4.19201    0.09360    0.03588
         0.11159    4.41645    0.05233
         0.05278    0.06919    3.11758
    site 38:
         3.92357   -0.07776   -0.08406
        -0.18477    3.46199    0.00389
        -0.13411    0.02223    4.66212
    site 39:
         3.61669    0.13934    0.09350
         0.21444    3.95888   -0.06171
         0.00274   -0.03318    4.47163
  Z* charge neutrality: 5.790e-5 e pre-enforcement
```

Its mean ε∞ is 1.9155, and its Born charges differ from the first run's by at most 0.112 e.

The mean of ε∞ is 1.97 ± 0.01. Worked out again, it changes by 0.006 with ε∞ raised by the program's estimate of its error. With the field's response in HSE06 instead it is 1.92, which the error bar leaves out.

The mean static permittivity is 4.90 ± 0.02. Worked out again, it changes by 0.011 with every frequency raised by 0.04%, as the tests moved the first frozen mode, with its noise added in quadrature; by 0.002 with the Born charges raised by the program's estimate of their error; by 0.006 with ε∞ raised by the program's estimate of its error. In quadrature those give 0.012. With the field's response in HSE06 instead it is 4.82, which the error bar leaves out.

The error bars are numerical, and rounded up. They leave out the functional's own error, which is usually the larger, and all effects of temperature.

```
Our DFT code, r²SCAN, ε∞ and the Born charges: 40 atoms (P1 at rest), 3×3×2 k-points, 500 eV, 5 s on one NVIDIA H100 GPU
Our DFT code, HSE06, ε∞ and the Born charges: 40 atoms (P1 at rest), 2×2×2 k-points, 500 eV, 64 s on one NVIDIA H100 GPU
```

## Limits

The static value is harmonic, at 0 K and fixed cell shape, and leaves out any conduction by ions or electrons.
